# Inelastic neutron scattering: Cs15Na3Nb2V2AsPO24, polymorph S321

The nominal charges in Cs15Na3Nb2V2AsPO24 are Cs +1, Na +1, Nb +5, V +5, As +5, P +5 and O -2.

The phonons here are calculated in the learned interatomic potential that was used for the structure search.

A neutron that creates a phonon loses that phonon's energy, so the scattering at each momentum transfer Q maps the spectrum. For one mode of angular frequency ω and eigenvector e, the strength is |Σ b·exp(−Q·U·Q/2)·(Q·e)/√m|²·(n + 1)·ħ/(2ω). Σ runs over the primitive cell's N atoms, b is the natural element's coherent scattering length in pymatgen's table, U the atom's mean square displacement, m its mass and n the mode's occupation. The dynamical matrix is taken at Q with the atoms' positions in its phases, so e already holds the phase factor through which the atoms interfere. S(Q, E) is the sum of the strengths in an energy bin, averaged over the directions of Q, and divided by N and by the bin's width. Modes under 0.1 THz are left out.

## Polymorph S321

The phonons are the learned potential's, from a supercell of 2016 atoms. In each of 40 shells of Q, 0.25 1/Å thick, 100 vectors were drawn at random. The table gives S(Q, E) in thousandths of fm² per meV and atom, averaged over ranges of Q in 1/Å. Empty rows are skipped. Below the optical modes the scattering comes from few of the vectors, and is the least sure. Warming fills the low modes, but its thermal factor also weakens every one-phonon line, so the warm spectrum can lie under the cold one at high energies.

| Energy (meV) | 20 K, Q 0 to 2 | 20 K, Q 2 to 4 | 20 K, Q 4 to 6 | 20 K, Q 6 to 8 | 20 K, Q 8 to 10 | 300 K, Q 2 to 10 |
| --- | --- | --- | --- | --- | --- | --- |
| 0.0 to 2.6 | 2.1 | 35.5 | 82.0 | 153.3 | 215.3 | 335.1 |
| 2.6 to 5.2 | 5.6 | 58.5 | 156.5 | 259.8 | 374.4 | 415.9 |
| 5.2 to 7.8 | 6.3 | 55.6 | 147.9 | 251.4 | 358.1 | 295.4 |
| 7.8 to 10.4 | 4.6 | 40.1 | 105.5 | 179.8 | 253.9 | 164.8 |
| 10.4 to 13.0 | 5.2 | 41.3 | 104.2 | 171.9 | 236.2 | 130.1 |
| 13.0 to 15.6 | 6.0 | 46.0 | 116.8 | 194.5 | 261.9 | 127.8 |
| 15.6 to 18.2 | 5.3 | 43.2 | 108.4 | 176.5 | 245.5 | 109.6 |
| 18.2 to 20.8 | 3.0 | 24.4 | 62.6 | 99.9 | 143.2 | 61.1 |
| 20.8 to 23.4 | 0.8 | 5.1 | 13.2 | 21.6 | 31.9 | 13.1 |
| 23.4 to 25.9 | 0.9 | 6.0 | 15.4 | 26.7 | 35.1 | 12.2 |
| 25.9 to 28.5 | 0.2 | 1.7 | 4.2 | 7.2 | 9.9 | 3.0 |
| 28.5 to 31.1 | 0.5 | 3.6 | 8.3 | 14.6 | 19.4 | 6.4 |
| 31.1 to 33.7 | 0.2 | 1.2 | 3.4 | 5.9 | 8.5 | 3.1 |
| 33.7 to 36.3 | 1.5 | 9.1 | 21.7 | 36.5 | 47.5 | 11.1 |
| 36.3 to 38.9 | 1.5 | 9.3 | 22.1 | 37.6 | 48.0 | 12.3 |
| 38.9 to 41.5 | 3.1 | 18.4 | 45.1 | 74.5 | 101.3 | 24.3 |
| 41.5 to 44.1 | 1.1 | 5.6 | 14.1 | 22.9 | 32.1 | 8.1 |
| 44.1 to 46.7 | 1.2 | 5.7 | 13.5 | 23.7 | 33.7 | 9.5 |
| 46.7 to 49.3 | 0.4 | 1.6 | 4.0 | 7.3 | 9.7 | 2.9 |
| 49.3 to 51.9 | 1.2 | 7.0 | 17.7 | 30.8 | 40.2 | 9.0 |
| 51.9 to 54.5 | 0.3 | 1.7 | 4.1 | 6.9 | 9.0 | 1.6 |
| 67.5 to 70.1 | 0.4 | 2.2 | 7.3 | 10.0 | 16.6 | 3.9 |
| 70.1 to 72.7 | 0.2 | 0.9 | 3.4 | 5.3 | 8.3 | 1.9 |
| 88.2 to 90.8 | 0.2 | 1.7 | 4.2 | 6.9 | 9.9 | 2.4 |
| 90.8 to 93.4 | 0.4 | 3.2 | 8.2 | 13.3 | 22.2 | 5.1 |
| 93.4 to 96.0 | 0.1 | 0.8 | 2.1 | 3.7 | 5.0 | 1.3 |
| 96.0 to 98.6 | 0.1 | 0.9 | 2.3 | 3.7 | 5.9 | 1.4 |
| 98.6 to 101.2 | 0.5 | 3.9 | 9.3 | 16.7 | 23.0 | 5.9 |
| 101.2 to 103.8 | 1.4 | 5.9 | 14.3 | 25.1 | 36.2 | 8.9 |
| 103.8 to 106.4 | 0.2 | 1.5 | 3.5 | 6.4 | 8.4 | 2.2 |
| 111.6 to 114.2 | 0.3 | 0.7 | 2.2 | 4.3 | 5.7 | 1.4 |
| 122.0 to 124.6 | 0.1 | 0.8 | 1.1 | 3.1 | 2.9 | 1.0 |
| 124.6 to 127.1 | 0.1 | 1.7 | 2.3 | 6.4 | 6.4 | 1.9 |
| 127.1 to 129.7 | 0.0 | 0.1 | 0.1 | 0.3 | 0.4 | 0.1 |

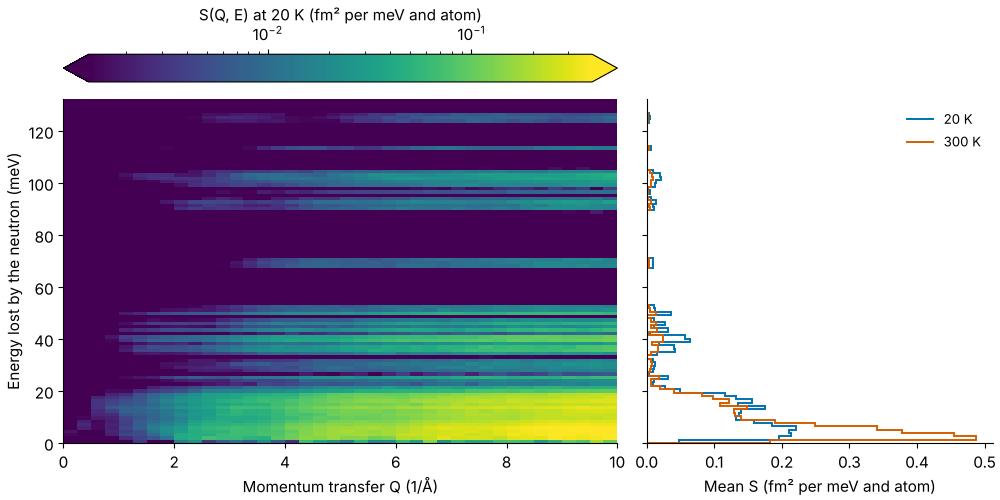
The coherent one-phonon scattering by a powder of S321 at 20 K (left, on a logarithmic scale), and its mean over Q from 2 to 10 1/Å at two temperatures (right). The speckle comes from sampling 100 vectors in each shell of Q.

These are the peaks of the mean spectrum at 20 K. A peak is a bin, 1.30 meV wide, that stands over three combined standard errors above the dip between it and any higher one. The search starts after the first bin that lies wholly above 0.1 THz, and at most the ten highest are listed.

| Energy (meV) | THz | S (fm² per meV and atom) | Standard error of S over ten batches of directions |
| --- | --- | --- | --- |
| 5.8 | 1.41 | 0.2214 | ±0.0021 |
| 13.6 | 3.29 | 0.1747 | ±0.0018 |
| 16.2 | 3.92 | 0.1553 | ±0.0007 |
| 25.3 | 6.12 | 0.0308 | ±0.0007 |
| 35.7 | 8.63 | 0.0419 | ±0.0006 |
| 39.6 | 9.57 | 0.0636 | ±0.0006 |
| 43.5 | 10.51 | 0.0322 | ±0.0005 |
| 46.1 | 11.14 | 0.0268 | ±0.0003 |
| 50.0 | 12.08 | 0.0359 | ±0.0006 |
| 101.8 | 24.63 | 0.0209 | ±0.0002 |

## Limits

As a test, six supercells were drawn from the harmonic phonons' own distribution of displacements, with zero-point motion. This is the rms force that the harmonic constants miss in them, as a share of the whole, at the first of 100, 300 and 600 K where it passes 40%. The test's supercell is smaller than the phonons', and has harmonic constants of its own. A large share need not shift an element's mean frequency much.

| T (K) | All atoms of S321 | O | Na | P | V | As | Nb | Cs |
| --- | --- | --- | --- | --- | --- | --- | --- | --- |
| 300 | 46% | 55% | 47% | 22% | 23% | 42% | 33% | 45% |

The bars cover the sampling alone. Incoherent scattering, absorption, scattering by several phonons and the modes' widths are left out, as is which Q and E an instrument can reach. With the force constants interpolated between the supercell's own wave vectors, S321 has imaginary modes down to 0.06i THz, which are left out of any sum that meets them. At q = (0, 0, 1/2) in the conventional cell's reciprocal axes, interpolation gives 0.06i THz, and a supercell that holds that wave vector gives 0.28 THz. So that mode is an artefact of the interpolation. In S321 46% of the rms force at 300 K isn't harmonic, so its values at that temperature and above are rough. No separate long-range electric term is added to the phonons, so the splitting of longitudinal from transverse optical modes is missing at Γ and rough near it.
